# Isotope shifts of the vibrations: Nb5Ag3Cl28, polymorph S2

The nominal charges in Nb5Ag3Cl28 are Nb +5, Ag +1 and Cl -1.

The modes are from r²SCAN+rVV10, in our DFT code.

Changing an isotope changes the masses and leaves the force constants alone, so the shifts show which atoms each line belongs to. The dynamical matrix was built again from the force constants that were calculated for the vibrations at Γ, with each of the elements below in turn given another mass, and modes were paired by the overlap of their eigenvectors. A star marks a pair whose squared overlap is under 0.7, where the new mass mixes neighbouring modes and the shift means little. The masses are physical constants.

| Element | Usual mass (amu) | Substituted mass (amu) |
| --- | --- | --- |
| Cl | 35.450 | 36.966 |
| Ag | 107.868 | 108.905 |

| cm⁻¹ | Symmetry | Cl's share (%), and shift with ³⁷Cl (cm⁻¹) | Ag's share (%), and shift with ¹⁰⁹Ag (cm⁻¹) |
| --- | --- | --- | --- |
| 24.6 | A | 37, -0.20 | 47, -0.06 |
| 25.2 | A | 40, -0.20 | 38, -0.04 |
| 28.9 | A | 50, -0.31 | 27, -0.04 |
| 31.7 | A | 37, -0.25 | 47, -0.07 |
| 32.8 | A | 44, -0.30 | 34, -0.05 |
| 36.1 | A | 49, -0.37 | 28, -0.05 |
| 36.5 | A | 43, -0.33 | 35, -0.06 |
| 39.5 | A | 57, -0.47 | 22, -0.04 |
| 40.6 | A | 49, -0.42 | 43, -0.08 |
| 43.7 | A | 51, -0.47 | 39, -0.08 |
| 47.4 | A | 58, -0.58 | 26, -0.06 |
| 49.9 | A | 67, -0.70 | 19, -0.05 |
| 52.2 | A | 56, -0.61 | 23, -0.06 |
| 53.7 | A | 85, -0.95 | 8, -0.02 |
| 54.7 | A | 72, -0.81 | 13, -0.03 |
| 55.3 | A | 80, -0.93 | 11, -0.03 |
| 59.1 | A | 69, -0.85 | 23, -0.07 |
| 59.8 | A | 63, -0.79 | 10, -0.03 |
| 62.4 | A | 85, -1.11 | 6, -0.02 |
| 63.9 | A | 91, -1.20 | 5, -0.02 |
| 69.2 | A | 82, -1.18 | 9, -0.03 |
| 70.2 | A | 76, -1.16 | 18, -0.06 |
| 70.9 | A | 80, -1.14 | 13, -0.04 |
| 73.2 | A | 67, -1.03 | 21, -0.07 |
| 76.3 | A | 82, -1.30 | 11, -0.04 |
| 77.4 | A | 89, -1.43 | 7, -0.03 |
| 80.0 | A | 79, -1.30 | 10, -0.04 |
| 80.7 | A | 68, -1.12 | 24, -0.09 |
| 83.2 | A | 77, -1.33 | 16, -0.06 |
| 85.3 | A | 70, -1.25 | 22, -0.09 |
| 89.4 | A | 76, -1.40 | 16, -0.07 |
| 90.6 | A | 76, -1.43 | 13, -0.05 |
| 93.5 | A | 76, -1.46 | 12, -0.05 |
| 98.7 | A | 81, -1.64 | 14, -0.06 |
| 102.0 | A | 79, -1.66 | 0, 0.00 |
| 103.8 | A | 79, -1.71 | 4, -0.02 |
| 106.7 | A | 93, -2.06 | 2, -0.01 |
| 110.4 | A | 91, -2.08 | 4, -0.02 |
| 113.3 | A | 88, -2.06 | 5, -0.03 |
| 115.3 | A | 82, -1.97 | 10, -0.06 |
| 118.6 | A | 89, -2.18 | 6, -0.03 |
| 122.0 | A | 90, -2.29 | 3, -0.02 |
| 124.1 | A | 80, -2.05 | 4, -0.02 |
| 125.0 | A | 79, -2.04 | 3, -0.02 |
| 130.4 | A | 84, -2.31 | 5, -0.03 |
| 131.9 | A | 90, -2.44 | 3, -0.02 |
| 133.8 | A | 89, -2.48 | 4, -0.03 |
| 136.7 | A | 82, -2.30 | 7, -0.04 |
| 143.4 | A | 84, -2.49 | 0, 0.00 |
| 149.2 | A | 73, -2.27 | 1, 0.00 |
| 153.1 | A | 74, -2.36 | 1, -0.01 |
| 155.1 | A | 75, -2.44 | 1, -0.01 |
| 158.7 | A | 80, -2.64 | 1, -0.01 |
| 159.4 | A | 78, -2.60 | 1, -0.01 |
| 160.9 | A | 80, -2.67 | 0, 0.00 |
| 162.6 | A | 84, -2.85 | 1, 0.00 |
| 164.5 | A | 77, -2.65 | 1, 0.00 |
| 166.1 | A | 93, -3.20 | 0, 0.00 |
| 167.6 | A | 91, -3.16 | 0, 0.00 |
| 168.5 | A | 74, -2.76 | 0, 0.00 |
| 170.2 | A | 85, -2.81 | 0, 0.00 |
| 172.7 | A | 84, -3.01 | 0, 0.00 |
| 176.2 | A | 77, -2.81 | 6, -0.05 |
| 179.1 | A | 97, -3.59 | 2, -0.01 |
| 184.0 | A | 83, -3.17 | 9, -0.08 |
| 189.6 | A | 93, -3.69 | 2, -0.02 |
| 191.5 | A | 86, -3.41 | 7, -0.06 |
| 193.4 | A | 89, -3.63 | 3, -0.03 |
| 194.0 | A | 93, -3.65 | 3, -0.03 |
| 196.9 | A | 96, -3.90 | 0, 0.00 |
| 199.6 | A | 87, -3.60 | 5, -0.04 |
| 206.4 | A | 88, -3.77 | 6, -0.06 |
| 210.7 | A | 90, -3.94 | 5, -0.05 |
| 213.0 | A | 88, -3.91 | 1, -0.01 |
| 214.8 | A | 94, -4.16 | 4, -0.04 |
| 220.7 | A | 85, -3.88 | 10, -0.10 |
| 227.3 | A | 97, -4.58 | 0, 0.00 |
| 239.6 | A | 94, -4.65 | 0, 0.00 |
| 243.2 | A | 97, -4.87 | 2, -0.02 |
| 247.1 | A | 97, -4.97 | 1, -0.01 |
| 255.9 | A | 96, -5.09 | 1, -0.01 |
| 261.4 | A | 95, -5.12 | 0, 0.00 |
| 265.5 | A | 96, -5.27 | 0, -0.01 |
| 270.6 | A | 97, -5.42 | 1, -0.01 |
| 284.6 | A | 97, -5.70 | 0, 0.00 |
| 318.2 | A | 73, -4.82 | 0, 0.00 |
| 326.7 | A | 76, -5.17 | 0, 0.00 |
| 333.0 | A | 80, -5.54 | 0, 0.00 |
| 340.0 | A | 83, -5.84 | 0, 0.00 |
| 341.8 | A | 81, -5.76 | 0, 0.00 |
| 355.5 | A | 87, -6.47 | 0, 0.00 |
| 357.9 | A | 78, -5.68 | 0, 0.00 |
| 367.2 | A | 73, -5.56 | 0, 0.00 |
| 368.8 | A | 72, -5.51 | 0, 0.00 |
| 372.3 | A | 72, -5.49 | 0, 0.00 |
| 378.1 | A | 74, -5.81 | 0, 0.00 |
| 380.8 | A | 74, -5.94 | 0, 0.00 |
| 382.7 | A | 80, -6.38 | 0, 0.00 |
| 385.0 | A | 83, -6.44 | 0, 0.00 |
| 389.5 | A | 79, -6.31 | 0, 0.00 |
| 393.8 | A | 70, -5.66 | 0, 0.00 |
| 400.5 | A | 80, -6.61 | 0, 0.00 |
| 411.7 | A | 75, -6.34 | 0, 0.00 |
| 419.4 | A | 75, -6.50 | 0, 0.00 |
| 425.3 | A | 68, -5.92 | 0, 0.00 |

For a small change of mass, or a mode that the element dominates, and unless the mode mixes with a near one of its own symmetry, a shift is close to ω[√(1 − s(1 − m/m′)) − 1], where m and m′ are the two masses and s is the element's share of the kinetic energy. That is exact for a diatomic molecule, and for any mode to first order in the change of mass. For the mode at 400 cm⁻¹ (A) with ³⁷Cl that is 400.5 × [√(1 − 0.803 × 0.0410) − 1] = -6.65 cm⁻¹, against -6.61 from the whole matrix. The shifts are harmonic, and leave out the change of volume and the disorder of a mixture of isotopes.

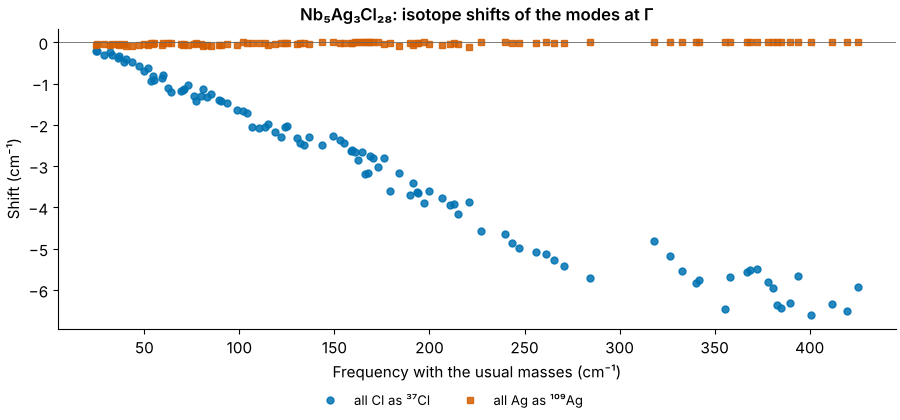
How far each real mode at Γ of polymorph S2 of Nb5Ag3Cl28 moves when all atoms of one element are given another isotope's mass.
